# The orderings of Cs2KZn6H12Au3N6O30 on framework F1

The nominal charges in Cs2KZn6H12Au3N6O30 are Cs +1, K +1, Zn +2, H +1, Au +1, N +5 and O -2. This lists ways in which its elements can be arranged on one framework, each relaxed, atoms and cell together. These energies come from a learned interatomic potential, not from DFT, and are for static structures at zero pressure.

Framework F1 was taken from state S1. In its cell of 60 atoms, K, Cs and Au share sites, which gives 60 arrangements. With the shared sites taken as alike it has space group P1, and 1 symmetry operations map the cell on itself. Symmetry leaves 60 distinct ones, and all were relaxed. In 54 the atoms left the framework as they relaxed. Most random orderings don't keep this framework.

The mean cell, in Å and degrees: a 8.556, b 8.597, c 11.621, α 97.0, β 96.7, γ 112.0
Its other atoms, in fractional coordinates:
Zn 0.526 0.664 0.197
Zn 0.603 0.840 0.964
Zn 0.232 0.736 0.063
Zn 0.769 0.551 0.044
Zn 0.334 0.494 0.909
Zn 0.749 0.208 0.863
H 0.589 0.302 0.698
H 0.208 0.178 0.823
H 0.922 0.139 0.207
H 0.331 0.012 0.200
H 0.796 0.945 0.821
H 0.977 0.698 0.911
H 0.818 0.711 0.242
H 0.470 0.241 0.797
H 0.623 0.584 0.851
H 0.298 0.765 0.839
H 0.794 0.278 0.073
H 0.549 0.947 0.148
N 0.636 0.548 0.611
N 0.385 0.508 0.376
N 0.017 0.344 0.736
N 0.058 0.860 0.747
N 0.781 0.066 0.377
N 0.153 0.786 0.322
O 0.933 0.139 0.123
O 0.317 0.256 0.872
O 0.704 0.971 0.849
O 0.358 0.984 0.124
O 0.726 0.608 0.200
O 0.990 0.706 0.997
O 0.966 0.718 0.766
O 0.903 0.256 0.654
O 0.273 0.930 0.339
O 0.797 0.931 0.393
O 0.641 0.402 0.591
O 0.427 0.399 0.325
O 0.906 0.185 0.350
O 0.079 0.734 0.404
O 0.696 0.652 0.547
O 0.309 0.487 0.461
O 0.169 0.418 0.725
O 0.006 0.980 0.754
O 0.983 0.362 0.841
O 0.421 0.652 0.341
O 0.648 0.087 0.389
O 0.202 0.886 0.720
O 0.567 0.584 0.694
O 0.105 0.693 0.221
O 0.344 0.735 0.909
O 0.736 0.316 0.013
O 0.603 0.599 0.931
O 0.560 0.225 0.757
O 0.612 0.875 0.132
O 0.316 0.552 0.077
The shared sites:
1 0.175 0.136 0.526
2 0.780 0.440 0.383
3 0.493 0.877 0.578
4 0.970 0.930 0.060
5 0.334 0.129 0.006
6 0.133 0.345 0.107

Each line gives the elements on the shared sites in that order, the space group before relaxing if it isn't P1, the number of arrangements that symmetry makes the same as this one, the relaxed volume in Å³/atom, and the energy in meV per atom above the lowest state of Cs2KZn6H12Au3N6O30 that the search found. 

Cs Au Cs Au Au K, ×1, 13.36, +28.4, left the framework
Au Cs Au Cs K Au, ×1, 14.62, +58.0, left the framework
Au Cs K Au Au Cs, ×1, 13.75, +37.7, left the framework
K Au Cs Au Cs Au, ×1, 13.30, +34.1
Cs Cs K Au Au Au, ×1, 12.82, +2.5
Cs Au Au Cs Au K, ×1, 13.52, +44.2, left the framework
Au K Cs Cs Au Au, ×1, 13.43, +30.0, left the framework
Au Cs Au K Cs Au, ×1, 13.76, +44.4, left the framework
Au Cs Cs Au K Au, ×1, 13.44, +33.9, left the framework
Cs K Au Au Au Cs, ×1, 13.93, +37.0, left the framework
K Au Au Cs Cs Au, ×1, 13.90, +48.9, left the framework
K Au Cs Cs Au Au, ×1, 13.70, +22.4, left the framework
Au K Au Cs Cs Au, ×1, 13.58, +47.6, left the framework
Au Cs Cs K Au Au, ×1, 13.33, +28.3, left the framework
Cs Au Au Au Cs K, ×1, 14.11, +61.1, left the framework
Au K Cs Au Cs Au, ×1, 13.14, +36.4, left the framework
Au Au Cs K Cs Au, ×1, 13.70, +44.8, left the framework
Au Au K Cs Au Cs, ×1, 13.82, +61.8, left the framework
Cs Cs Au Au Au K, ×1, 13.89, +36.0, left the framework
Cs Au K Cs Au Au, ×1, 13.57, +28.1
Cs Au Au Au K Cs, ×1, 14.21, +69.1, left the framework
Au Au Cs Cs K Au, ×1, 13.92, +49.6, left the framework
K Cs Au Au Cs Au, ×1, 13.52, +40.2, left the framework
K Cs Cs Au Au Au, ×1, 12.82, +2.1
Au Au K Au Cs Cs, ×1, 13.08, +62.2, left the framework
Cs Au Au K Au Cs, ×1, 13.67, +59.0, left the framework
K Cs Au Cs Au Au, ×1, 13.93, +30.1, left the framework
Cs Au K Au Cs Au, ×1, 12.87, +29.7, left the framework
K Au Au Au Cs Cs, ×1, 13.56, +69.9, left the framework
Au Au Cs Cs Au K, ×1, 13.38, +65.7, left the framework
Cs K Au Cs Au Au, ×1, 14.18, +27.0, left the framework
Cs Cs Au Au K Au, ×1, 13.48, +30.8, left the framework
Au K Cs Au Au Cs, ×1, 13.91, +36.2, left the framework
Au Cs K Cs Au Au, ×1, 13.29, +33.6, left the framework
Cs K Cs Au Au Au, ×1, 12.91, 0.0
Au Cs Au Au K Cs, ×1, 13.33, +68.9, left the framework
Au K Au Cs Au Cs, ×1, 13.57, +75.6, left the framework
Au Cs Au K Au Cs, ×1, 13.81, +72.2, left the framework
Au Au Cs Au Cs K, ×1, 13.76, +63.8, left the framework
Cs K Au Au Cs Au, ×1, 13.75, +35.8, left the framework
K Au Au Cs Au Cs, ×1, 13.85, +68.9, left the framework
Au K Au Au Cs Cs, ×1, 13.38, +66.5, left the framework
Cs Cs Au K Au Au, ×1, 13.87, +22.5, left the framework
Au Au Au Cs Cs K, ×1, 13.82, +74.6, left the framework
Au Cs K Au Cs Au, ×1, 13.31, +38.4, left the framework
K Au Cs Au Au Cs, ×1, 13.85, +33.1, left the framework
Au Cs Cs Au Au K, ×1, 13.66, +32.4, left the framework
Au Au Cs Au K Cs, ×1, 13.95, +65.0, left the framework
Au Au Au K Cs Cs, ×1, 13.95, +92.0, left the framework
Cs Au Au Cs K Au, ×1, 13.93, +42.6, left the framework
Cs Au K Au Au Cs, ×1, 13.56, +27.7, left the framework
Au Cs Au Cs Au K, ×1, 13.59, +75.1, left the framework
Au Au Au Cs K Cs, ×1, 13.90, +102.3, left the framework
Cs Au Au K Cs Au, ×1, 13.94, +44.8, left the framework
Cs Au Cs Au K Au, ×1, 13.29, +25.4, left the framework
K Cs Au Au Au Cs, ×1, 13.68, +39.8, left the framework
Cs Au Cs K Au Au, ×1, 13.44, +20.5
Au Au Cs K Au Cs, ×1, 13.56, +61.2, left the framework
Au Au K Cs Cs Au, ×1, 13.85, +53.7, left the framework
Au Cs Au Au Cs K, ×1, 13.18, +64.9, left the framework

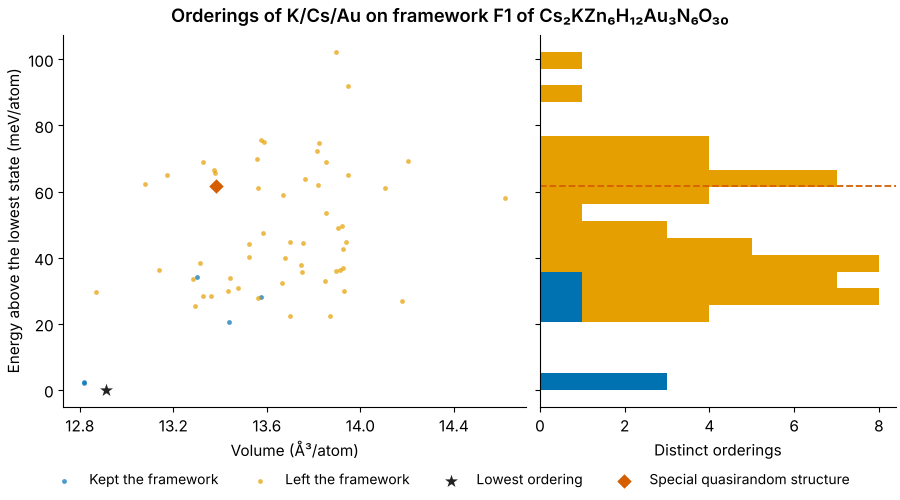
The 60 distinct orderings of K/Cs/Au in the 60-atom cell of framework F1 lie from 0.0 to +102.3 meV/atom once relaxed. The special quasirandom structure lies at +61.6. The mean over all arrangements is +45.6. In 54 the atoms left the framework.
